# The statistical mechanics of Sr2Eu2MnMo12Pb7O36 (part 2 of 2)

The nominal charges in Sr2Eu2MnMo12Pb7O36 are Sr +2, Eu +2, Mn +2, Mo +4, Pb +2 and O -2. This works out the orderings within each of its polymorphs, which polymorph is lowest at each temperature, and whether it would split into other compounds. These energies come from a learned interatomic potential, not from DFT, and are for static structures at zero pressure. Heights are in meV per atom above the lowest state that the search found. A structure is given by its space group, its conventional cell in Å and degrees, and one atom of each site, with its Wyckoff position and fractional coordinates. Wave vectors and meshes refer to the primitive cell that was calculated, which isn't always the one printed. An atom's neighbours are those within 1.2 times the distance of its nearest, with each distance scaled by the two atoms' covalent radii, and any within the sum of those radii.

## Framework F4

Framework F4 was taken from state S1399. In its cell of 60 atoms, Mn, Sr, Eu and Pb share sites, which gives 23760 arrangements. With the shared sites taken as alike it has space group P4/mbm, and 32 symmetry operations map the cell on itself. 1349 distinct ones were relaxed. A lattice cluster expansion proposed most of them, by importance sampling, but every energy is the potential's own.

At 300 K, kT = 0.02585 eV. For F4, the 10 largest terms g exp(−ΔE/kT), with ΔE in eV for the cell of 60 atoms above its lowest ordering, and g the number of arrangements that an ordering stands for:
33.39 × exp(−0.0200/0.02585) = 15.42
22.4 × exp(−0.0223/0.02585) = 9.467
45.24 × exp(−0.0444/0.02585) = 8.121
8 × exp(−0.0000/0.02585) = 8
28.3 × exp(−0.0341/0.02585) = 7.573
34.1 × exp(−0.0401/0.02585) = 7.235
8 × exp(−0.0052/0.02585) = 6.537
23.48 × exp(−0.0341/0.02585) = 6.268
29.17 × exp(−0.0399/0.02585) = 6.233
8 × exp(−0.0090/0.02585) = 5.648
The other 1339 orderings add 888.2.
Z = 968.7, so F = −kT ln Z = -0.1778 eV for the cell, or -2.96 meV/atom. The mean ΔE is 0.0593 eV, so S = ln Z + ⟨ΔE⟩/kT = 6.876 + 2.295 = 9.171 k for the cell, against ln 23760 = 10.076 k for a random arrangement.

At 900 K, kT = 0.07756 eV. For F4, the 10 largest terms g exp(−ΔE/kT), with ΔE in eV for the cell of 60 atoms above its lowest ordering, and g the number of arrangements that an ordering stands for:
95.36 × exp(−0.0837/0.07756) = 32.41
94.12 × exp(−0.0900/0.07756) = 29.49
77.4 × exp(−0.0838/0.07756) = 26.26
33.39 × exp(−0.0200/0.07756) = 25.81
60.4 × exp(−0.0660/0.07756) = 25.79
45.24 × exp(−0.0444/0.07756) = 25.52
69.58 × exp(−0.0817/0.07756) = 24.26
69.17 × exp(−0.0829/0.07756) = 23.75
72.13 × exp(−0.0882/0.07756) = 23.13
53.18 × exp(−0.0656/0.07756) = 22.83
The other 1339 orderings add 6014.
Z = 6273, so F = −kT ln Z = -0.6782 eV for the cell, or -11.30 meV/atom. The mean ΔE is 0.0882 eV, so S = ln Z + ⟨ΔE⟩/kT = 8.744 + 1.137 = 9.881 k for the cell, against ln 23760 = 10.076 k for a random arrangement.

For F4 against temperature: the mean energy and the free energy of the arrangements (meV/atom above the lowest state, without vibrations), their entropy and heat capacity (k per atom), the lowest ordering's share, and the Warren–Cowley parameters of nearest shared sites (Mn-Sr, Mn-Eu, Mn-Pb, Sr-Eu, Sr-Pb, Eu-Pb), which are negative where unlike neighbours are commoner than by chance. Where the atoms' sizes differ much, that shell can miss the longer bonds, and since the parameters are normalised by the overall composition they can then pass their usual bounds. An ordering's symmetry copies count as arrangements here. A random arrangement's entropy is 0.168 k per atom.
100 K: E +23.1, F +22.2, S 0.107, C 0.051, lowest 13%, α -0.84 -0.26 0.17 -0.78 0.25 0.04; 19% rests on samples worth 9 independent ones
200 K: E +23.5, F +21.1, S 0.141, C 0.038, lowest 2.2%, α -0.48 -0.29 0.08 -0.49 0.13 -0.02; 40% rests on samples worth 69 independent ones
300 K: E +23.8, F +19.8, S 0.153, C 0.022, lowest 0.8%, α -0.32 -0.28 0.03 -0.35 0.06 -0.06; 50% rests on samples worth 164 independent ones
450 K: E +24.0, F +17.8, S 0.160, C 0.012, lowest 0.4%, α -0.22 -0.25 -0.01 -0.26 0.01 -0.08; 57% rests on samples worth 255 independent ones
600 K: E +24.1, F +15.7, S 0.162, C 0.008, lowest 0.2%, α -0.17 -0.23 -0.03 -0.21 -0.02 -0.09; 60% rests on samples worth 300 independent ones
750 K: E +24.2, F +13.6, S 0.164, C 0.006, lowest 0.2%, α -0.15 -0.21 -0.04 -0.18 -0.03 -0.09; 61% rests on samples worth 326 independent ones
900 K: E +24.2, F +11.5, S 0.165, C 0.004, lowest 0.1%, α -0.14 -0.19 -0.05 -0.17 -0.04 -0.10; 63% rests on samples worth 342 independent ones
1050 K: E +24.3, F +9.3, S 0.165, C 0.003, lowest 0.1%, α -0.13 -0.18 -0.06 -0.15 -0.05 -0.10; 63% rests on samples worth 352 independent ones
1200 K: E +24.3, F +7.2, S 0.166, C 0.003, lowest 0.1%, α -0.12 -0.17 -0.06 -0.14 -0.05 -0.10; 64% rests on samples worth 358 independent ones
1500 K: E +24.4, F +2.9, S 0.166, C 0.002, lowest 0.1%, α -0.11 -0.16 -0.07 -0.13 -0.06 -0.10; 65% rests on samples worth 366 independent ones
1800 K: E +24.4, F -1.4, S 0.167, C 0.001, lowest 0.1%, α -0.10 -0.15 -0.07 -0.13 -0.06 -0.10; 65% rests on samples worth 369 independent ones

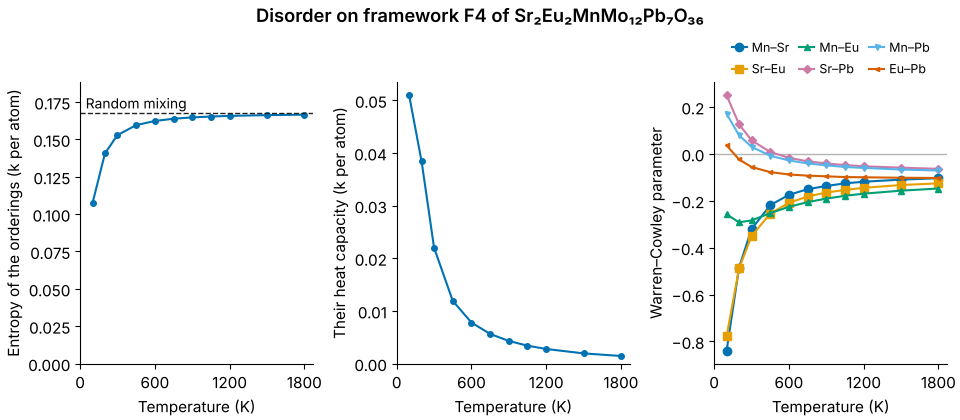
The orderings of framework F4 in equilibrium, without vibrations. Their entropy is 0.153 k per atom at 300 K and 0.165 at 900 K, against 0.168 for random mixing. A negative Warren–Cowley parameter means that unlike neighbours are commoner than by chance.

The lowest ordering of F4:
Pm; a 7.914, b 7.911, c 11.876, α 90.0, β 90.0, γ 90.0
Sr 1b 0.999 0.500 0.662
Sr 1a 0.999 0.000 0.334
Eu 1b 0.999 0.500 0.320
Eu 1b 0.499 0.500 0.665
Mn 1a 0.000 0.000 0.661
Mo 2c 0.251 0.751 0.828
Mo 2c 0.752 0.747 0.500
Mo 2c 0.747 0.751 0.828
Mo 2c 0.246 0.752 0.165
Mo 2c 0.246 0.747 0.500
Mo 2c 0.752 0.753 0.166
Pb 1b 0.998 0.500 0.986
Pb 1b 0.499 0.500 0.998
Pb 1a 0.999 0.000 0.981
Pb 1a 0.499 0.000 0.004
Pb 1b 0.499 0.500 0.332
Pb 1a 0.499 0.000 0.664
Pb 1a 0.499 0.000 0.341
O 1b 0.751 0.500 0.164
O 1b 0.247 0.500 0.165
O 1b 0.705 0.500 0.842
O 1b 0.293 0.500 0.842
O 1b 0.794 0.500 0.494
O 1b 0.204 0.500 0.494
O 2c 0.769 0.751 0.334
O 2c 0.499 0.754 0.169
O 2c 0.229 0.752 0.334
O 2c 0.999 0.750 0.163
O 2c 0.999 0.701 0.829
O 2c 0.999 0.808 0.525
O 2c 0.249 0.765 0.996
O 2c 0.262 0.730 0.664
O 2c 0.736 0.729 0.664
O 2c 0.499 0.792 0.832
O 2c 0.499 0.706 0.487
O 2c 0.749 0.766 0.996
O 1a 0.291 0.000 0.499
O 1a 0.706 0.000 0.500
O 1a 0.754 0.000 0.171
O 1a 0.244 0.000 0.170
O 1a 0.185 0.000 0.801
O 1a 0.812 0.000 0.800
Sr has 10 or 12 O at 2.55–3.04 Å; Eu has 10 or 12 O at 2.61–3.10 Å; Mn has 4 O at 2.21–2.22 Å; Mo has 6 O at 1.95–2.06 Å; Pb has 10 or 12 O at 2.45–2.97 Å (uncounted ones from 3.03).
Volume 12.39 Å³/atom. Energy +22.8 meV/atom.

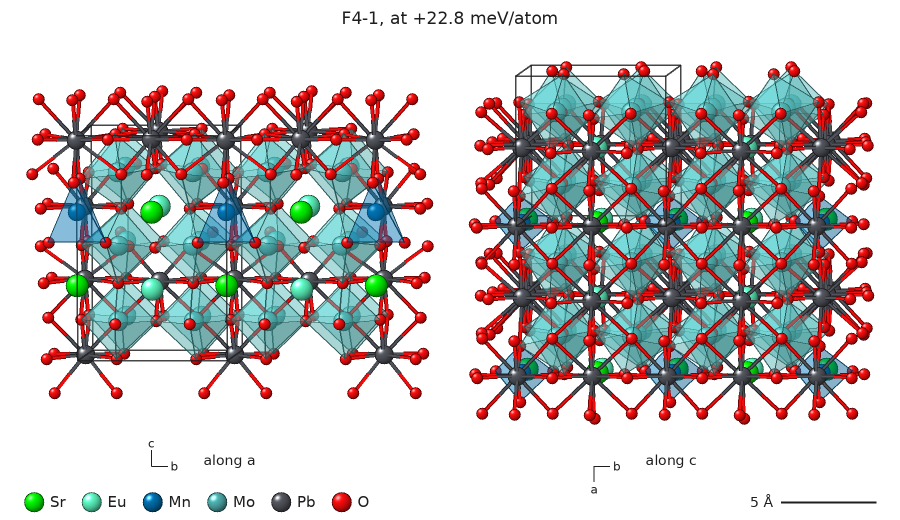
F4-1, at +22.8 meV/atom, seen along a (left) and along c (right), with its conventional cell outlined. Polyhedra are drawn round Mn and Mo, and the bonds of Sr and Eu are left out.

The special quasirandom structure of F4, relaxed:
Pmm2; a 7.906, b 7.916, c 11.885, α 90.0, β 90.0, γ 90.0
Sr 1a 0.000 0.000 0.329
Sr 1a 0.000 0.000 0.667
Eu 1d 0.500 0.500 0.339
Eu 1b 0.000 0.500 0.669
Mn 1d 0.500 0.500 0.665
Mo 4i 0.746 0.748 0.170
Mo 4i 0.249 0.750 0.505
Mo 4i 0.752 0.748 0.833
Pb 1c 0.500 0.000 0.991
Pb 1a 0.000 0.000 0.998
Pb 1d 0.500 0.500 0.985
Pb 1b 0.000 0.500 0.008
Pb 1c 0.500 0.000 0.667
Pb 1c 0.500 0.000 0.332
Pb 1b 0.000 0.500 0.337
O 2e 0.201 0.000 0.846
O 2e 0.249 0.000 0.171
O 2e 0.286 0.000 0.500
O 4i 0.231 0.763 0.669
O 2g 0.000 0.702 0.838
O 2h 0.500 0.799 0.833
O 2h 0.500 0.748 0.167
O 2h 0.500 0.693 0.528
O 4i 0.749 0.736 0.001
O 4i 0.735 0.749 0.339
O 2g 0.000 0.749 0.177
O 2g 0.000 0.787 0.493
O 2f 0.790 0.500 0.505
O 2f 0.313 0.500 0.805
O 2f 0.747 0.500 0.175
Sr has 12 O at 2.58–3.11 Å; Eu has 10 or 12 O at 2.56–3.02 Å (uncounted ones from 3.08); Mn has 4 O at 2.23 Å; Mo has 6 O at 1.95–2.06 Å; Pb has 8 to 12 O at 2.41–2.99 Å (uncounted ones from 2.91).
Volume 12.40 Å³/atom. Energy +23.8 meV/atom.

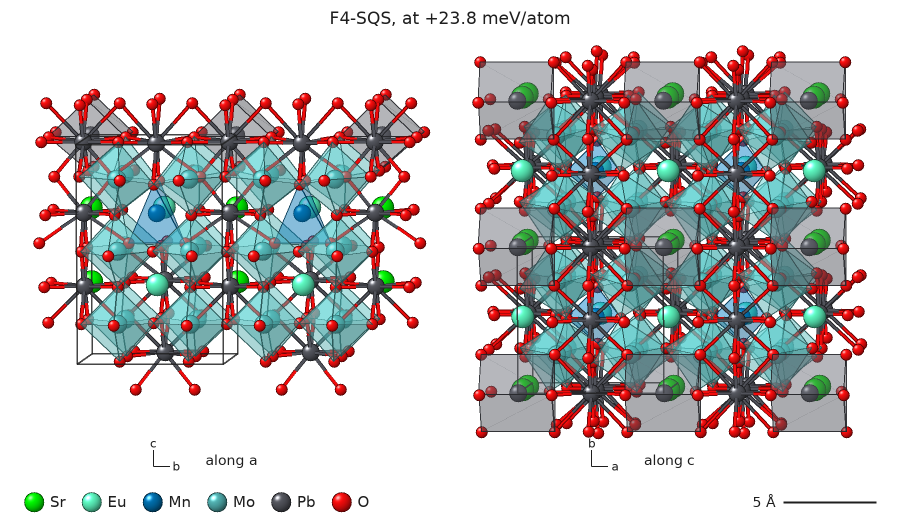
F4-SQS, at +23.8 meV/atom, seen along a (left) and along c (right), with its conventional cell outlined. Polyhedra are drawn round Mn, Mo and Pb where four to nine neighbours enclose it, and the bonds of Sr and Eu are left out.

## Competing phases

381 phases of these elements were relaxed in the same potential. They are known or predicted structures, some with an element swapped. The lowest mixture of them with the composition Sr2Eu2MnMo12Pb7O36, by shares of the atoms, with formation energies in eV per atom:
0.3000 of MoO2 (P21/c), -1.9906
0.1083 of Mn2Mo3O8 (P63mc), -2.0639
0.1500 of MoPbO4 (I41/a), -1.7985
0.2000 of SrMoO4 (I41/a), -2.6831
0.1500 of Eu2MoO6 (C2/c), -2.9222
0.0917 of Pb (Fm-3m), 0.0000
The mixture's formation energy is -2.0655 and that of the lowest state of Sr2Eu2MnMo12Pb7O36 is -1.9455 eV per atom, so the crystal lies 120.0 meV/atom above the mixture at 0 K, without zero-point energy. At 0 K in this potential, Sr2Eu2MnMo12Pb7O36 is unstable against decomposition into MoO2, Mn2Mo3O8, MoPbO4, SrMoO4, Eu2MoO6 and Pb. A competing phase that the list lacks would raise that height.

Other phases, with the space group that each started in, its formation energy in eV per atom and its height in meV per atom above that mixture's plane:
SrMo4Pb3O16 (P1) -2.020, 0
Pb (P63/mmc) 0.005, +5
Pb (P63/mmc) 0.009, +9
EuMo2PbO8 (I-4) -2.231, +13
Eu5Mo2O12 (C2/m) -3.034, +16
Eu2MoO6 (I41/acd) -2.905, +18
MoPb2O5 (C2/m) -1.630, +20
EuMoO4 (I41/a) -2.669, +21
MoPbO4 (P21/c) -1.774, +25
Eu2Mo3O12 (C2/c) -2.493, +41
SrMoO4 (P21/c) -2.631, +52
Mo5PbO8 (P21/c) -1.735, +54
MnMoO4 (P2/c) -2.080, +60
Eu3MoO7 (Cmc21) -3.034, +62
Eu2Mo3O12 (Pba2) -2.471, +62
Eu2Mo3O12 (P-421m) -2.469, +64
Eu6Mo10O39 (C2/c) -2.435, +66
MoPb5O8 (P21/c) -1.393, +66
EuMoO4 (I41/amd) -2.622, +67
Eu4Mo4O11 (Pbam) -2.693, +70
Eu6MoO12 (R-3) -3.198, +72
Mo6O11 (P-1) -1.893, +73
SrMo5O8 (P21/c) -2.093, +74
Eu2Mo2O7 (Fd-3m) -2.636, +78
MoO2 (P42/mnm) -1.911, +80
MnMoO4 (C2/m) -2.059, +80
MoPbO3 (Pm-3m) -1.578, +98
PbO (Pbcm) -1.102, +103
PbO (P4/nmm) -1.102, +103
PbO (Pca21) -1.099, +106
PbO (Pbcm) -1.098, +107
SrMoO4 (C2/m) -2.574, +109
Mo2O3 (R-3c) -1.782, +125
EuMnO3 (Pnma) -2.795, +130
Eu2MnMoO6 (P21/c) -2.705, +130
Eu2O3 (Ia-3) -3.445, +139
Mn2MoO4 (Imma) -1.985, +142
Mn2MoO4 (C2/c) -1.985, +142
Mo17O47 (Pba2) -1.929, +147
SrMoO3 (C2/m) -2.585, +152
SrMoO3 (Imma) -2.585, +153
SrMoO3 (Pm-3m) -2.585, +153
Mo4O11 (P21/c) -1.921, +154
Mo4O11 (Pna21) -1.917, +157
Mo4O11 (Pnma) -1.916, +158
Mo9O25 (P2/c) -1.918, +159
Mn2MoO4 (C2/c) -1.967, +160
Sr2MnMoO6 (P21/c) -2.667, +161
Mo17O47 (P1) -1.914, +162
Mo5O14 (P21/c) -1.916, +162
Eu2O3 (C2/m) -3.421, +162
Sr2MnMoO6 (I4/m) -2.664, +163
Sr2MnMoO6 (P42/n) -2.664, +163
EuMoO3 (Pnma) -2.580, +165
Mo2O5 (Pmmn) -1.885, +165
EuMoO3 (Imma) -2.580, +165
Eu2O3 (P-3m1) -3.418, +166
Mn3MoO6 (R-3) -2.009, +167
Mo8O23 (P2/c) -1.918, +167
Mo9O26 (C2/c) -1.917, +170
Mo9O26 (P2/c) -1.916, +170
EuMnO3 (Imma) -2.745, +179
EuMn2O5 (Pbam) -2.503, +184
Eu8Mn7O24 (P-1) -2.761, +186
MoO3 (P21/c) -1.909, +186
MoO3 (Pnma) -1.909, +186
Mn3O4 (I41/amd) -2.063, +192
Mo3O8 (Cmmm) -1.874, +193
Eu3MnO6 (R-3) -3.057, +197
Mo3O8 (Cmmm) -1.869, +197
MoO3 (Cmcm) -1.897, +199
Eu3MoO6 (R-3) -2.966, +199
Mn3O4 (I41/a) -2.055, +200
Eu2MnMoO6 (Fm-3m) -2.635, +200
SrEu3Mn4O12 (Pm) -2.721, +201
MnMoO4 (Cmmm) -1.938, +201
EuMn2O4 (Pbcm) -2.514, +211
Mn3O4 (C2/m) -2.041, +214
MnPb2O4 (P-421c) -1.452, +218
MnO (Fm-3m) -2.009, +220
MnO (Pmmn) -2.009, +220
Mo3O8 (P2/c) -1.841, +225
Sr4Mo3O10 (Cmce) -2.643, +227
Mn2Pb2O5 (Pnma) -1.566, +228
SrEu2Mn3O9 (C2/c) -2.692, +230
Mn3O4 (Pbcm) -2.018, +237
Eu3Mn2O7 (Cmcm) -2.843, +240
Eu3Mn2O7 (Cmc21) -2.843, +240
SrEu2Mn2O7 (Cmcm) -2.840, +240
Eu2Mn2O7 (Fd-3m) -2.637, +240
Eu2Mn3O8 (C2/m) -2.536, +242
EuMn7O12 (Im-3) -2.186, +244
EuMn7O12 (R-3) -2.184, +246
Mn9O10 (P-1) -1.992, +247
Mn10O11 (P-1) -1.990, +248
EuMn7O12 (Im-3) -2.182, +248
Mn17O18 (P-1) -1.985, +249
Mn2O3 (Pbca) -2.009, +256
SrEuMn2O6 (Pmc21) -2.663, +257
Eu4Mn4O11 (P1) -2.694, +257
Sr3Mo2O7 (I4/mmm) -2.667, +258
Eu3Mn2O7 (I4/mmm) -2.825, +258
Sr2EuMoO6 (P21/c) -2.896, +260
Mn2O3 (Ia-3) -2.004, +261
Eu5Mn2O12 (C2/m) -2.883, +261
Eu3Mo2O7 (Cmc21) -2.668, +266
Mn10O11 (P-1) -1.972, +266
MnO (P63mc) -1.961, +268
SrEuMn2O6 (Pmn21) -2.653, +268
Mn7Pb3O15 (P63/mcm) -1.750, +269
EuMnO3 (Pm-3m) -2.650, +274
MnPbO3 (R-3) -1.580, +275
MnO (I-4m2) -1.950, +279
Mn7PbO12 (R-3) -1.878, +284
SrMn7O12 (R-3) -2.138, +291
Pb5O6 (P21/c) -1.023, +291
Mn7PbO12 (C2/m) -1.869, +294
Mn7PbO12 (Im-3) -1.868, +294
Eu5Mn5O13 (P4/m) -2.674, +296
Eu5Mn5O13 (Pm) -2.674, +296
Mn2O3 (C2/c) -1.968, +297
SrMn7O12 (C2/m) -2.129, +299
SrMn7O12 (Im-3) -2.129, +299
Eu2Mn2O5 (Ima2) -2.679, +302
Sr3MoO6 (P1) -2.850, +304
Eu4Mn3O10 (Cmce) -2.724, +313
Eu2MnO4 (I4/mmm) -2.882, +314
Mn5O8 (C2/m) -1.956, +315
Eu2Mn2O5 (P4/mmm) -2.662, +319
Mn3Pb2O8 (C2/m) -1.634, +321
SrMn2O4 (Pbcm) -2.397, +324
SrMn2O4 (Pmmn) -2.395, +325
Pb3O4 (P42/mbc) -1.050, +327
Pb3O4 (Pbam) -1.050, +327
Eu3O4 (Pnma) -3.335, +332
Sr2MoO4 (I4/mmm) -2.722, +336
Sr2EuMn2O7 (I4/mmm) -2.740, +337
SrMn6O11 (Cmcm) -2.114, +337
Eu2MoO4 (I4/mmm) -2.730, +339
Sr3MoO6 (R-3) -2.814, +339
SrEuMnO4 (I4mm) -2.852, +339
SrEu2O4 (Pnma) -3.321, +341
MnPbO3 (C2/c) -1.515, +341
Eu2Mn2O5 (Pbam) -2.640, +342
Mn2O3 (R-3c) -1.921, +344
Mn6PbO12 (C2/m) -1.818, +351
Pb3O4 (Pbam) -1.021, +356
Eu3MnO7 (Cmcm) -2.820, +358
Eu2Pb2O7 (Fd-3m) -2.139, +366
Eu8Mn8O21 (Pm) -2.598, +368
SrMn6O12 (C2/m) -2.079, +369
Mn4PbO8 (C2/m) -1.743, +370
Sr2Mn2O5 (Pbam) -2.599, +374
Mn3O5 (P-1) -1.897, +377
EuMn6O12 (C2/m) -2.073, +377
Mn3O5 (C2/c) -1.896, +378
Sr5Mn5O13 (P4/m) -2.582, +379
Sr3EuMn2O8 (Amm2) -2.809, +379
Mn8PbO16 (P1) -1.815, +383
SrMn4O8 (C2/m) -2.137, +384
SrMnO3 (C2221) -2.528, +389
SrMnO3 (P63/mmc) -2.526, +391
SrMn4O8 (R-3m) -2.126, +395
SrMnO3 (P63/mmc) -2.519, +398
MnPbO3 (P2/c) -1.457, +399
Mn5O8 (F-43m) -1.869, +402
Mn5O8 (R-3m) -1.867, +404
Mn4O7 (P-1) -1.874, +404
MnPbO3 (P2/c) -1.451, +405
Sr4Mn4O11 (Cmmm) -2.536, +408
Mn7O12 (Im-3) -1.865, +412
Sr2Mn2O5 (Ima2) -2.560, +414
SrMn4O8 (I4/m) -2.107, +415
Sr4Mn3O10 (Cmce) -2.612, +415
Sr4Mn3O10 (P2221) -2.612, +415
Sr6Mn5O15 (R32) -2.592, +417
EuMn4O8 (I4/m) -2.101, +423
SrMn2O3 (Immm) -2.346, +426
SrMn2O4 (I41/amd) -2.294, +426
Sr2Mn3O8 (C2/m) -2.346, +427
Sr3Mn2O6 (R-3c) -2.698, +436
Mn5O9 (P-1) -1.842, +439
Sr2Mn2O5 (P4/mmm) -2.534, +439
Sr7Mn4O15 (P21/c) -2.694, +440
Sr3Mn2O7 (I4/mmm) -2.632, +441
Pb2O3 (P21/c) -1.003, +443
EuMn2O3 (Immm) -2.334, +444
Mn6O11 (P-1) -1.835, +448
Eu7O12 (R-3) -3.037, +454
Sr3Mn2O6 (I4/mmm) -2.678, +456
Mn7O13 (P-1) -1.826, +457
SrPb8 (I4/mmm) -0.132, +458
Sr2MnO4 (I4/mmm) -2.723, +463
Pb2O3 (P21/m) -0.981, +465
Sr12Mn6O23 (P-1) -2.736, +469
Sr16Mn8O29 (P1) -2.757, +473
SrPb7 (Fm-3m) -0.189, +474
SrPbO2 (P21/m) -2.051, +480
EuO2 (C2/m) -2.906, +482
Sr4Mn2O7 (P21/c) -2.762, +484
Sr7Mn4O13 (P21/c) -2.709, +486
MnO2 (P42/mnm) -1.793, +496
MnO2 (Pnnm) -1.793, +496
Mn6O11 (P63/mmc) -1.785, +497
Mn2Pb3O8 (C2) -1.301, +497
Mn2Pb3O8 (P21/c) -1.299, +499
MnO2 (C2/m) -1.786, +504
MnO2 (Pnma) -1.781, +508
Mn15O28 (P-1) -1.775, +509
Sr13Mn8O30 (P-1) -2.570, +522
EuMnO4 (I41/amd) -2.316, +523
EuMnO2 (P63/mmc) -2.523, +530
Mn2PbO6 (P-31m) -1.526, +535
Eu9O16 (P-1) -2.928, +538
MnPb2O5 (C2/m) -1.203, +559
Sr7Mn4O12 (P21/c) -2.662, +566
Eu5O9 (I-4) -2.878, +580
SrPbO3 (Pnma) -1.925, +582
SrMnO2 (P4/mmm) -2.461, +583
Sr3Mn2O8 (R-3m) -2.437, +586
SrPbO3 (Imma) -1.906, +601
Pb3O5 (Cmce) -0.904, +602
Sr2PbO4 (Pbam) -2.287, +607
Sr2Pb3O8 (C2/m) -1.692, +607
SrPbO3 (I4/mcm) -1.893, +615
Sr3Mn2O5 (Immm) -2.588, +619
Eu6O7 (C2/m) -3.137, +627
Sr2PbO3 (Immm) -2.345, +629
Sr3Pb2O7 (Cmcm) -2.103, +630
Sr2MnO3 (Immm) -2.676, +640
Sr2Mn3O9 (P-1) -2.101, +646
Sr2PbO4 (P42/ncm) -2.246, +647
Sr2PbO4 (Pccn) -2.246, +647
Sr2Pb7O16 (R-3) -1.316, +651
SrPb5 (P6/mmm) -0.233, +651
Sr2PbO4 (Cmce) -2.241, +653
Sr2MnO3 (C2/c) -2.660, +656
Sr3Mn4O12 (P-3m1) -2.127, +664
Sr3PbO4 (I4/mmm) -2.530, +665
Eu2MnO3 (C2/c) -2.660, +668
Sr4PbO5 (I4) -2.644, +683
Sr3Mn2O5 (Cmmm) -2.516, +690
Eu3MnO8 (Cmcm) -2.409, +705
PbO2 (Pbcn) -0.898, +708
PbO2 (P42/mnm) -0.896, +710
Sr4PbO6 (R-3c) -2.534, +710
Sr5PbO6 (C2/m) -2.699, +717
Sr6PbO8 (Fm-3m) -2.676, +732
MnPbO4 (P21/c) -1.197, +751
SrPb4 (Cmcm) -0.306, +756
Eu5MnO6 (C2/m) -2.833, +770
Sr11Mn2O13 (Immm) -2.834, +773
SrMnO4 (P21/c) -2.031, +801
Sr2EuO4 (Pbam) -2.855, +802
MnPb2 (I4/mcm) 0.119, +802
EuO (Fm-3m) -3.075, +802
SrEu5O6 (C2/m) -3.068, +806
SrEu4O5 (I4/m) -3.067, +807
SrEu3O4 (Pm-3m) -3.065, +807
SrEu2O3 (P-3m1) -3.063, +808
SrO (Fm-3m) -3.050, +808
Sr2EuO3 (P-3m1) -3.055, +809
SrEuO2 (R-3m) -3.057, +811
EuO (Cmcm) -3.049, +828
SrO (Cmcm) -3.009, +849
EuO (P63/mmc) -3.011, +866
EuO (P63mc) -3.006, +871
EuPb3 (Pm-3m) -0.451, +885
SrEu2Pb9 (P4/mmm) -0.438, +895
SrEuPb6 (P4/mmm) -0.432, +900
Sr2EuPb9 (P4/mmm) -0.425, +905
SrEuPb6 (P3m1) -0.426, +905
EuPb3 (R-3m) -0.429, +907
SrMn2O6 (P-62m) -1.742, +909
SrPb3 (P4mm) -0.415, +911
SrPb3 (Pm-3m) -0.413, +914
SrPb3 (R-3m) -0.407, +920
EuMn2O8 (P-3m1) -1.519, +1091
Mo (Im-3m) 0.000, +1152
Mn8O21 (P-1) -1.143, +1167
SrO2 (C2/c) -2.176, +1200
SrO2 (I4/mmm) -2.169, +1206
SrO2 (C2/c) -2.169, +1207
SrO2 (Pnma) -2.159, +1216
EuPb2 (I41/amd) -0.499, +1283
SrPb2 (Pnma) -0.476, +1293
SrPb2 (P-3m1) -0.443, +1326
EuPb2 (P-3m1) -0.447, +1334
EuPb2 (Cmcm) -0.443, +1338
MnO3 (Imma) -0.939, +1381
Eu3Pb5 (Cmcm) -0.575, +1429
Sr3Pb5 (Cmcm) -0.550, +1440
Mn2O7 (P21/c) -0.839, +1490
Sr2Pb3 (P4/mbm) -0.564, +1559
Eu2Pb3 (P4/mbm) -0.571, +1567
Mo (Fm-3m) 0.476, +1628
MnMo (R-3m) 0.093, +1693
Mn7Mo6 (R-3m) 0.063, +1697
Mo (P2/c) 0.551, +1703
Sr3Pb4 (Cmcm) -0.567, +1708
Mn13Mo9 (C2/m) 0.054, +1736
Mn2Mo (P63/mmc) 0.041, +1791
Mn24Mo5 (I-43m) 0.015, +1908
Mn5Mo (F-43m) 0.079, +1978
SrPb (Cmcm) -0.670, +1984
EuPb (Cmcm) -0.675, +1997
SrPb (Pnma) -0.650, +2004
Eu3PbO (Pm-3m) -1.684, +2004
Sr3PbO (Pm-3m) -1.653, +2014
EuPb (P4/mmm) -0.640, +2033
Mn (I-43m) 0.000, +2048
Mn (P4132) 0.033, +2081
Mn (Fm-3m) 0.045, +2093
Sr5Pb4 (Pnma) -0.663, +2286
Eu5Pb4 (Pnma) -0.665, +2304
Eu6Pb5 (Ibam) -0.592, +2323
O2 (C2/m) 0.000, +2410
O2 (P41212) 0.003, +2412
Sr9Pb3O2 (P-3m1) -1.270, +2486
Eu4Pb3 (I-43d) -0.568, +2486
Sr3Pb2 (P4/mbm) -0.616, +2568
Sr5Pb3 (I4/mcm) -0.660, +2657
Sr5Pb3 (P63/mcm) -0.629, +2688
Eu5Pb3 (I4/mcm) -0.652, +2689
Eu5Pb3 (P63/mcm) -0.630, +2711
Sr6Pb2O (P21/c) -1.070, +2736
Sr2Pb (Pnma) -0.657, +2882
SrEuPb (Pnma) -0.666, +2885
Eu6Mn23 (Fm-3m) 0.164, +2894
Sr2Pb (Fm-3m) -0.623, +2915
Eu2Pb (Pnma) -0.648, +2915
Eu2Pb (Fm-3m) -0.566, +2996
Sr5Pb2 (C2/c) -0.516, +3275
Eu3Pb (P63/mmc) -0.445, +3563
Eu3Pb (Pm-3m) -0.419, +3589
Sr (Fm-3m) 0.000, +5307
Sr (P63/mmc) 0.002, +5309
Sr (P63/mmc) 0.004, +5311
Sr9Eu (P4/mmm) 0.004, +5315
Sr4Eu (P4/nmm) 0.004, +5318
Sr8Eu (I4/mmm) 0.009, +5320
Sr4Eu (R-3m) 0.007, +5321
Sr (Im-3m) 0.014, +5322
Sr6Eu (C2/m) 0.010, +5322
Sr5Eu (Cmmm) 0.012, +5325
Sr3Eu (I4/mmm) 0.018, +5335
Sr3Eu (Pm-3m) 0.018, +5335
Sr3Eu (Fm-3m) 0.020, +5336
SrEu (P-6m2) 0.017, +5343
Eu (P63/mmc) 0.000, +5344
Eu (Cmcm) 0.000, +5344
Eu (Fm-3m) 0.003, +5347
SrEu2 (I4/mmm) 0.017, +5349
SrEu (Cmmm) 0.023, +5349
SrEu3 (P63/mmc) 0.017, +5352
SrEu (Pm-3m) 0.030, +5356
SrEu3 (I4/mmm) 0.024, +5359
SrEu3 (Pm-3m) 0.024, +5359

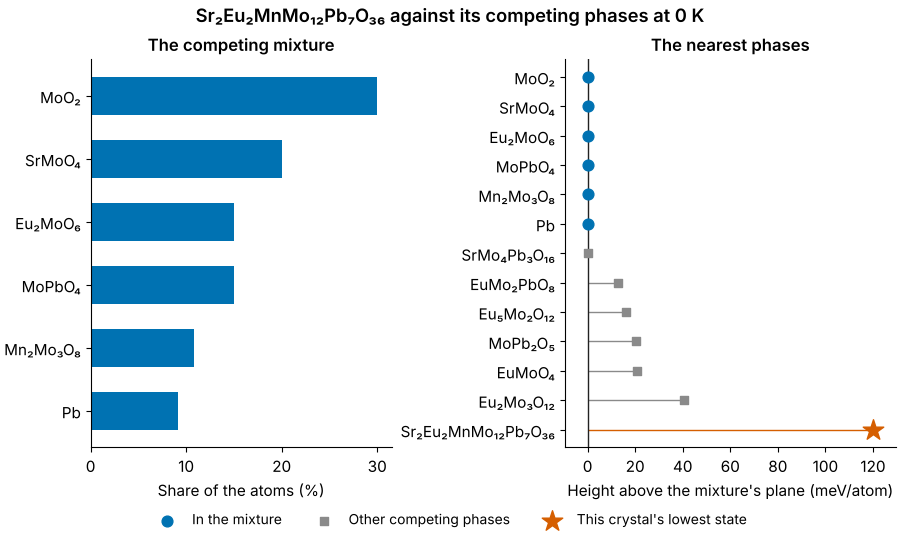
At 0 K the lowest state of Sr2Eu2MnMo12Pb7O36 lies 120.0 meV/atom above the lowest mixture of the competing phases that were tried, which by shares of the atoms is 30% MoO2, 20% SrMoO4, 15% Eu2MoO6, 15% MoPbO4, 11% Mn2Mo3O8 and 9.2% Pb. On the right, the lowest form of each nearby phase is set against a plane through the mixture's energies.

## The polymorphs against temperature

A polymorph is one ordered structure, or one framework with all its orderings, and states of nearly the same structure count as one. Its free energy is its static energy, with the free energy of its own orderings if it has any, plus harmonic vibrations, which for a framework are interpolated between those of up to three orderings. The symmetry copies of a framework's lowest ordering don't count as entropy in it, though some may remain where its symmetry wasn't found. Polymorphs don't mix: at each temperature the crystal takes the one of lowest free energy. The harmonic estimate flatters floppy frameworks, above all when hot, and knows nothing of melting. Orderings are worked out for only a few frameworks at most, so any other polymorph has no entropy of mixing, and its free energy is an upper bound.

The polymorphs in order of free energy at 300 K, with the space group (at a tolerance of its own, so it can differ from the other tables') and the volume in Å³/atom of the lowest state, and the energy in meV per atom above the products: static, and then the free energy at 100, 300, 600 and 900 K:
F3, P1, 12.39: +125.7; +120.9, +122.0, +121.8, +122.4 (orderings of one framework; soft modes, so its free energy is rough)
F1, P1, 12.78: +120.0; +120.8, +126.5, +135.7, +145.9 (orderings of one framework)
F2, P1, 13.69: +122.7; +123.8, +129.4, +138.7, +149.7 (orderings of one framework)
F4, Imm2, 12.39: +140.6; +132.4, +131.2, +123.4, +116.8 (orderings of one framework; soft modes, so its free energy is rough)
S1396, P1, 12.44: +143.7; +135.6, +134.8, +131.7, +129.7 (soft modes, so its free energy is rough)
S414, P1, 13.19: +130.2; +130.8, +136.2, +145.0, +155.6
S467, P1, 13.01: +131.7; +132.1, +137.7, +146.6, +157.3

Would Sr2Eu2MnMo12Pb7O36 split into other compounds? At each temperature in K, its lowest polymorph, that polymorph's free energy in meV per atom above the products', so that it splits where this is positive, and the reaction:
0 (static): S1, +120.0; 2 Sr2Eu2MnMo12Pb7O36 → 12 MoO2 + Mn2Mo3O8 + 3 MoPbO4 + 4 SrMoO4 + 2 Eu2MoO6 + 11 Pb
100: F1, +120.8; 2 Sr2Eu2MnMo12Pb7O36 → 12 MoO2 + Mn2Mo3O8 + 3 MoPbO4 + 4 SrMoO4 + 2 Eu2MoO6 + 11 Pb
200: F3, +121.7; 2 Sr2Eu2MnMo12Pb7O36 → 12 MoO2 + Mn2Mo3O8 + 3 SrMoO4 + 2 Eu2MoO6 + 11 Pb + SrMo4Pb3O16
300: F3, +122.0; 2 Sr2Eu2MnMo12Pb7O36 → 12 MoO2 + Mn2Mo3O8 + 3 SrMoO4 + 2 Eu2MoO6 + 11 Pb + SrMo4Pb3O16
450: F3, +121.8; 2 Sr2Eu2MnMo12Pb7O36 → 12 MoO2 + Mn2Mo3O8 + 3 SrMoO4 + 2 Eu2MoO6 + 11 Pb + SrMo4Pb3O16
600: F3, +121.8; 2 Sr2Eu2MnMo12Pb7O36 → 10 MoO2 + Mn2Mo3O8 + 3 SrMoO4 + SrMo4Pb3O16 + 11 Pb + 4 EuMoO4
750: F4, +120.1; 2 Sr2Eu2MnMo12Pb7O36 → 10 MoO2 + Mn2Mo3O8 + 3 SrMoO4 + SrMo4Pb3O16 + 11 Pb + 4 EuMoO4
900: F4, +116.8; 2 Sr2Eu2MnMo12Pb7O36 → 10 MoO2 + Mn2Mo3O8 + 3 SrMoO4 + SrMo4Pb3O16 + 11 Pb + 4 EuMoO4

In this potential, at 100 K Sr2Eu2MnMo12Pb7O36 is unstable, and would split into Eu2MoO6, Mn2Mo3O8, MoO2, MoPbO4, Pb and SrMoO4; at 200, 300 and 450 K it is unstable, and would split into Eu2MoO6, Mn2Mo3O8, MoO2, Pb, SrMo4Pb3O16 and SrMoO4; at 600, 750 and 900 K it is unstable, and would split into EuMoO4, Mn2Mo3O8, MoO2, Pb, SrMo4Pb3O16 and SrMoO4. The products are the lowest mixture of the competing phases at each temperature, as ordered harmonic solids or ideal gases at 1 bar. There are no liquids, so a temperature at which a gas appears is rough. They form no solid solutions, which flatters a hot crystal. Nothing here says how fast it would split. Among the products at 0 K, Eu2MoO6 came from a known structure with an element swapped. MoPbO4 had over 1% of imaginary modes in a small supercell, which were counted as real, so the products' free energy is rough. At 300 K, the form of SrMo4Pb3O16 that is used had over 1% of imaginary modes in a small supercell, so the products' free energy is rough.

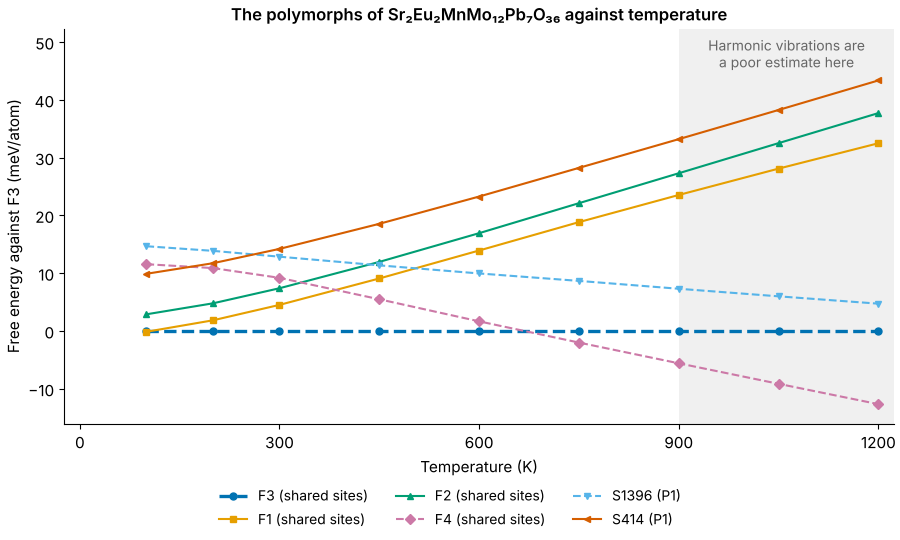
The free energies of the 6 polymorphs that come nearest to the lowest at some temperature up to 900 K, each with harmonic vibrations and any orderings of its own. The lowest is F1 at 100 K, F3 from 200 to 600 K and F4 from 750 to 900 K. The next is F1 at 300 K, 4.5 meV/atom higher, and F3 at 900 K, 5.6 meV/atom higher. Dashed lines are rough: F3, F4 and S1396 owe much to soft modes, where the harmonic estimate is poor.

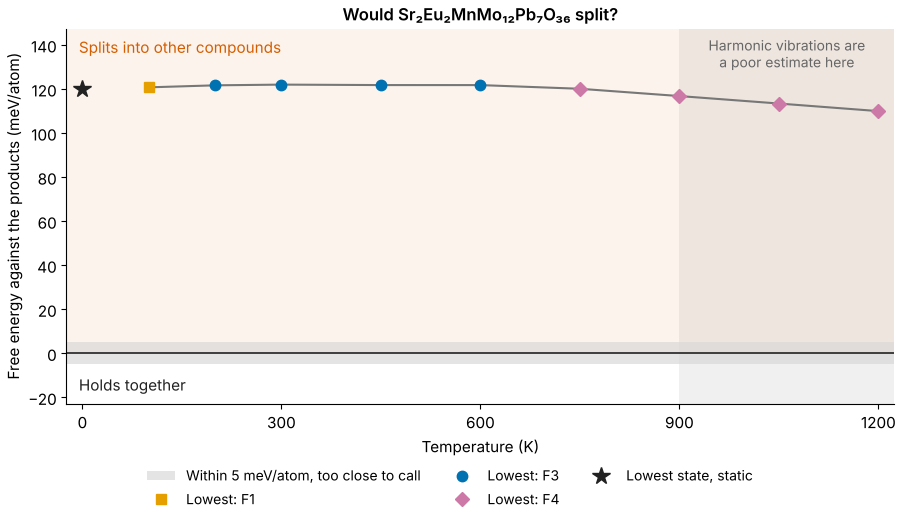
The free energy of the lowest polymorph against the lowest products at each temperature, in the learned potential with harmonic vibrations on both sides. It lies at +122.0 meV/atom at 300 K and +116.8 at 900 K. F3 and F4 owe much to soft modes, where the harmonic estimate is poor. The products are Eu2MoO6, Mn2Mo3O8, MoO2, Pb, SrMo4Pb3O16 and SrMoO4 at 300 K, and EuMoO4, Mn2Mo3O8, MoO2, Pb, SrMo4Pb3O16 and SrMoO4 at 900 K. They form no solid solutions, and nothing is allowed to melt.
